# The orderings of K3RbV8Ag3AuO24 on framework F2

The nominal charges in K3RbV8Ag3AuO24 are K +1, Rb +1, V +5, Ag +1, Au +1 and O -2. This lists ways in which its elements can be arranged on one framework, each relaxed, atoms and cell together. These energies come from a learned interatomic potential, not from DFT, and are for static structures at zero pressure.

Framework F2 was taken from state S5. In its cell of 40 atoms, K, Rb, Ag and Au share sites, which gives 1120 arrangements. With the shared sites taken as alike it has space group P1, and 1 symmetry operations map the cell on itself. Symmetry leaves 1120 distinct ones, and all were relaxed. In 608 the atoms left the framework as they relaxed.

The mean cell, in Å and degrees: a 7.025, b 7.020, c 14.820, α 96.1, β 93.8, γ 117.4
Its other atoms, in fractional coordinates:
V 0.199 0.341 0.080
V 0.965 0.969 0.920
V 0.493 0.129 0.424
V 0.365 0.859 0.582
V 0.698 0.838 0.079
V 0.459 0.469 0.917
V 0.005 0.614 0.420
V 0.863 0.364 0.581
O 0.546 0.037 0.330
O 0.512 0.757 0.624
O 0.583 0.124 0.552
O 0.284 0.856 0.452
O 0.054 0.459 0.098
O 0.712 0.740 0.951
O 0.290 0.967 0.667
O 0.777 0.786 0.177
O 0.341 0.237 0.402
O 0.075 0.834 0.873
O 0.346 0.522 0.829
O 0.450 0.562 0.044
O 0.039 0.485 0.332
O 0.993 0.222 0.610
O 0.097 0.597 0.544
O 0.766 0.385 0.461
O 0.592 0.992 0.100
O 0.210 0.247 0.952
O 0.825 0.483 0.673
O 0.321 0.339 0.181
O 0.880 0.752 0.383
O 0.569 0.326 0.877
O 0.848 0.033 0.838
O 0.978 0.045 0.052
The shared sites:
1 0.396 0.378 0.671
2 0.957 0.447 0.873
3 0.707 0.364 0.181
4 0.449 0.670 0.279
5 0.068 0.070 0.269
6 0.901 0.877 0.690
7 0.446 0.928 0.829
8 0.948 0.014 0.485

Each line gives the elements on the shared sites in that order, the space group before relaxing if it isn't P1, the number of arrangements that symmetry makes the same as this one, the relaxed volume in Å³/atom, and the energy in meV per atom above the lowest state of K3RbV8Ag3AuO24 that the search found. These are the 100 lowest of the 1120, in no order.

K Rb Au Ag Ag K Ag K, ×1, 16.04, +6.6, left the framework
K Ag K Ag Ag K Rb Au, ×1, 15.91, +17.0
K K Rb K Ag Ag Ag Au, ×1, 15.57, +3.5
Rb K K K Ag Ag Ag Au, ×1, 15.63, +5.5
K Ag K Ag Rb Ag K Au, ×1, 15.82, +13.6
Ag K Rb Ag Au K Ag K, ×1, 16.34, +18.0
K Ag Ag Rb Ag K K Au, ×1, 15.84, +12.8
Ag K K Rb K Ag Ag Au, ×1, 15.65, +14.6
K K Ag Rb K Ag Ag Au, ×1, 15.60, +6.6
K Ag Rb Ag Au K K Ag, ×1, 16.11, +16.1
Ag Ag K Rb Ag K K Au, ×1, 15.78, +13.7
K Rb K Ag Ag K Ag Au, ×1, 15.95, +16.3
Ag Ag Rb K Au K K Ag, ×1, 15.89, +18.2
Ag Rb K K Ag K Ag Au, ×1, 15.85, +18.1
K Ag Ag Au K Ag K Rb, ×1, 15.87, +14.2, left the framework
K Rb Ag K Ag K Ag Au, ×1, 15.91, +16.7
K Ag Ag K Ag K Rb Au, ×1, 15.96, +17.9
Ag K Ag Au Rb Ag K K, ×1, 15.82, +18.1, left the framework
Rb Ag K K K Ag Ag Au, ×1, 15.56, +13.6
K Rb Au Ag Ag Ag K K, ×1, 16.12, +8.8, left the framework
K Ag Rb K K Ag Ag Au, ×1, 15.50, +10.1
K Ag Rb Au K Ag K Ag, ×1, 16.01, +16.5, left the framework
K Ag Ag K Rb Ag K Au, ×1, 15.80, +10.8
K K Rb Au Ag K Ag Ag, ×1, 16.35, +18.0
Ag Ag K K Ag K Rb Au, ×1, 15.79, +17.5
Rb K Ag K Ag K Ag Au, ×1, 15.84, +14.4
K K Rb Ag Ag Ag K Au, ×1, 15.76, +13.4
Ag Ag Rb K K Ag K Au, ×1, 15.64, +14.7
Rb K K Ag Ag Ag K Au, ×1, 15.75, +15.4
K Ag K K Rb Ag Ag Au, ×1, 15.56, +15.9
Ag K Rb K Ag K Ag Au, ×1, 15.68, +14.1
Ag K K Ag Ag Au Rb K, ×1, 16.01, +14.6, left the framework
Rb Ag Ag K K Ag K Au, ×1, 15.70, +10.7
Ag K Au Ag K Rb Ag K, ×1, 15.97, +11.5, left the framework
K Ag K K Ag Rb Ag Au, ×1, 15.59, +17.7
Rb K Au Ag Ag Ag K K, ×1, 16.16, +9.6, left the framework
Ag K Ag Rb K K Ag Au, ×1, 15.74, +17.0
K Ag K Rb Ag Ag K Au, ×1, 15.67, +3.3
K Rb K K Ag Ag Ag Au, ×1, 15.69, +7.1
Ag K Ag Rb K Ag K Au, ×1, 15.70, +17.2
Rb K Au Ag Ag K Ag K, ×1, 15.91, +5.9, left the framework
K Ag K Rb Ag K Ag Au, ×1, 15.68, +12.7
K K Rb Ag Ag K Ag Au, ×1, 15.86, +12.5
Ag K K Rb Au K Ag Ag, ×1, 15.86, +17.3, left the framework
Ag Rb Au Ag Ag K K K, ×1, 15.96, +7.9, left the framework
Rb K K Ag Ag K Ag Au, ×1, 15.89, +13.9
Ag K Rb K Ag Ag K Au, ×1, 15.71, +16.1
K K Au Ag K Ag Ag Rb, ×1, 16.02, +12.4, left the framework
Rb Ag K Ag K Ag K Au, ×1, 15.87, +14.1
K Ag Rb Ag K Ag K Au, ×1, 15.79, +10.9
K Ag K K Ag Ag Rb Au, ×1, 15.66, +7.1
K K Ag Rb Au K Ag Ag, ×1, 16.05, +17.7, left the framework
K K Ag Rb Ag Ag K Au, ×1, 15.83, +14.1
K Rb Ag K K Ag Ag Au, ×1, 15.63, +11.3
K Ag Ag Rb K K Ag Au, ×1, 15.74, +16.1
Ag K K Rb Ag Ag K Au, ×1, 15.74, +14.2
Rb Ag Ag Au K Ag K K, ×1, 15.75, +15.6, left the framework
K K Rb Au K Ag Ag Ag, ×1, 16.11, +16.5, left the framework
Ag Ag K K K Ag Rb Au, ×1, 15.73, +17.7
K Ag K Au Rb Ag Ag K, ×1, 15.76, +17.6, left the framework
K Ag Ag K K Ag Rb Au, ×1, 15.70, +11.4
Rb Ag K K Ag K Ag Au, ×1, 15.56, +13.3
K K Ag K Rb Ag Ag Au, ×1, 15.73, +10.8
K Ag Rb K Ag K Ag Au, ×1, 15.52, +10.8
K K Au Ag Ag Rb Ag K, ×1, 15.89, +5.9, left the framework
K K K Ag Rb Ag Ag Au, ×1, 15.85, +13.4
K Rb Au Ag K Ag Ag K, ×1, 16.01, +11.4, left the framework
Rb Ag K K Ag Ag K Au, ×1, 15.62, +6.1
K Ag Rb K Ag Ag K Au, ×1, 15.53, +3.4
K Ag K Ag K Ag Rb Au, ×1, 15.92, +14.7
K K Ag Rb Ag K Ag Au, ×1, 15.82, +11.6
Ag Ag K Rb K Ag K Au, ×1, 15.65, +14.6
K Rb K Ag K Ag Ag Au, ×1, 15.98, +14.1
K K Au Ag Rb Ag Ag K, ×1, 15.96, +11.1, left the framework
Ag Ag Rb Ag Au K K K, ×1, 16.30, +17.5
K Ag Ag Rb K Ag K Au, ×1, 15.65, +6.9
Ag K K Rb Ag K Ag Au, ×1, 15.77, +13.5
K K Rb Ag Au K Ag Ag, ×1, 16.09, +17.2
K Ag K Rb K Ag Ag Au, ×1, 15.54, +11.6
Rb Ag K Ag Ag K K Au, ×1, 15.81, +14.7
K K Au Ag Ag K Ag Rb, ×1, 16.05, +4.9, left the framework
Ag Ag K Rb Au K K Ag, ×1, 15.90, +16.4, left the framework
K Ag Rb Ag Ag K K Au, ×1, 15.81, +13.0
Ag K Au Ag Ag Rb K K, ×1, 16.09, +9.2, left the framework
K K Rb Au Ag Ag Ag K, ×1, 16.42, +17.7
K K Rb Ag K Ag Ag Au, ×1, 15.87, +10.7
K Ag Ag Rb Au K K Ag, ×1, 16.08, +17.2, left the framework
Rb K K Ag K Ag Ag Au, ×1, 15.93, +13.2
Ag K Rb K K Ag Ag Au, ×1, 15.68, +14.9
K K Au Ag Ag Ag K Rb, ×1, 16.20, +10.0, left the framework
Rb Ag Ag K Ag K K Au, ×1, 15.87, +15.9
K Ag Ag Au Rb Ag K K, ×1, 15.90, +16.8, left the framework
K Ag Ag K Au Rb K Ag, ×1, 16.11, +17.9, left the framework
Rb K Ag K K Ag Ag Au, ×1, 15.62, +10.1
Ag Rb Au Ag K K Ag K, ×1, 16.03, +11.5, left the framework
Ag Ag Rb K Ag K K Au, ×1, 15.64, +13.9
Ag K Au Ag Rb K Ag K, ×1, 15.96, +11.1, left the framework
K Ag Rb Ag Au Ag K K, ×1, 16.29, +18.2
Ag Ag Ag Rb K K K Au, ×1, 15.78, +17.1
K K K Rb Ag Ag Ag Au, ×1, 15.65, +2.9

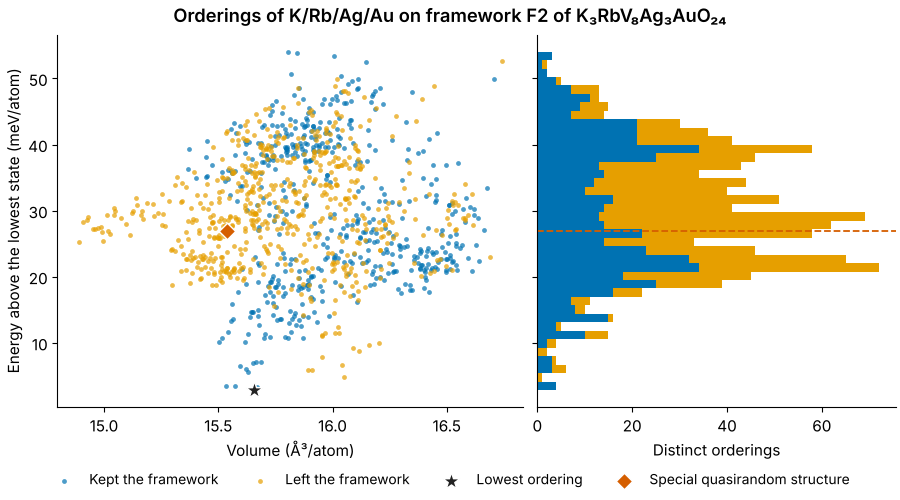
The 1,120 distinct orderings of K/Rb/Ag/Au in the 40-atom cell of framework F2 lie from +2.9 to +54.1 meV/atom once relaxed. The special quasirandom structure lies at +26.9. The mean over all arrangements is +29.7. In 608 the atoms left the framework.
